# Phonon polaritons: PoPtO3, polymorph S1

The nominal charges in PoPtO3 are Po +2, Pt +4 and O -2.

The modes are from r²SCAN+rVV10, and the response to a field from r²SCAN, in our DFT code.

Light and a polar vibration of the same frequency mix into a phonon polariton. Its wave vector is k = 2πν√ε(ν), where ε(ν) is ε∞ plus each mode's S/(ν₀² − ν²). The strengths S follow from the Born charges and the modes, and are printed in the log of the infrared spectrum.

With ε∞ of 9.458, 10.165 and 7.076 along x, y and z, and without damping, these give the following. A dash marks a negative permittivity, at which no wave travels.

| cm⁻¹ | ε xx | ε yy | ε zz | k/2π along x, y, z's fields (cm⁻¹) |
| --- | --- | --- | --- | --- |
| 10.4 | 17.37 | 51.41 | 21.35 | 43 75 48 |
| 20.4 | 17.56 | 53.55 | 21.70 | 85 149 95 |
| 30.4 | 17.93 | 57.78 | 22.34 | 129 231 144 |
| 40.4 | 18.56 | 65.72 | 23.36 | 174 328 195 |
| 50.4 | 19.72 | 82.41 | 24.99 | 224 458 252 |
| 60.4 | 22.41 | 132.48 | 27.72 | 286 695 318 |
| 70.4 | 36.53 | 3059.11 | 33.05 | 425 3894 405 |
| 80.4 | 1.43 | -78.74 | 137.33 | 96 – 942 |
| 90.4 | 12.27 | -21.62 | 74.18 | 317 – 779 |
| 100.4 | 15.93 | -0.29 | -130.72 | 401 – – |
| 110.4 | 20.64 | 20.39 | -18.96 | 502 498 – |
| 120.4 | 60.47 | -61.30 | -4.07 | 936 – – |
| 130.4 | 2.32 | -2.07 | 2.14 | 199 – 191 |
| 140.4 | 9.64 | 8.88 | 5.99 | 436 418 344 |
| 150.4 | 12.45 | 25.31 | 9.59 | 531 757 466 |
| 160.4 | 14.83 | -21.48 | 20.57 | 618 – 727 |
| 170.4 | 18.84 | 1.47 | 2.95 | 740 207 293 |
| 180.4 | 78.32 | 6.54 | 17.27 | 1597 461 750 |
| 190.4 | 8.18 | 9.33 | 6.58 | 544 582 488 |
| 200.4 | 18.06 | 11.45 | 9.51 | 852 678 618 |
| 210.4 | -16.97 | 13.99 | 11.84 | – 787 724 |
| 220.4 | 5.80 | 9.08 | 15.39 | 531 664 865 |
| 230.4 | 9.39 | 13.44 | 27.37 | 706 845 1205 |
| 240.4 | 11.98 | 14.91 | -27.11 | 832 928 – |
| 250.4 | 17.07 | 16.09 | 0.18 | 1035 1004 105 |
| 260.4 | -29.65 | 17.21 | 4.53 | – 1080 555 |
| 270.4 | 4.61 | 18.36 | 6.53 | 581 1159 691 |
| 280.4 | 7.56 | 19.60 | 7.81 | 771 1241 784 |
| 290.4 | 8.83 | 20.99 | 8.80 | 863 1330 862 |
| 300.4 | 9.61 | 22.61 | 9.67 | 931 1428 934 |
| 310.4 | 10.18 | 24.59 | 10.52 | 990 1539 1007 |
| 320.4 | 10.64 | 27.11 | 11.41 | 1045 1668 1082 |
| 330.4 | 11.04 | 30.51 | 12.44 | 1098 1825 1165 |
| 340.4 | 11.41 | 35.45 | 13.71 | 1150 2027 1260 |
| 350.4 | 11.77 | 43.38 | 15.45 | 1202 2308 1377 |
| 360.4 | 12.12 | 58.49 | 18.11 | 1255 2756 1534 |
| 370.4 | 12.49 | 99.39 | 22.96 | 1309 3693 1775 |
| 380.4 | 12.89 | 651.30 | 35.46 | 1366 9708 2265 |
| 390.4 | 13.33 | -109.64 | 160.61 | 1425 – 4948 |
| 400.4 | 13.82 | -43.55 | -34.10 | 1488 – – |
| 410.4 | 14.39 | -23.88 | -9.99 | 1557 – – |
| 420.4 | 15.08 | -14.37 | -3.07 | 1632 – – |
| 430.4 | 15.93 | -8.71 | 0.32 | 1718 – 242 |
| 440.4 | 17.03 | -4.92 | 2.40 | 1817 – 682 |
| 450.4 | 18.52 | -2.16 | 3.87 | 1938 – 887 |
| 460.4 | 20.73 | -0.03 | 5.05 | 2096 – 1034 |
| 470.4 | 24.68 | 1.70 | 6.08 | 2337 614 1160 |
| 480.4 | 26.87 | 3.18 | 7.11 | 2490 856 1281 |
| 490.4 | 41.08 | 4.49 | 8.33 | 3143 1040 1415 |
| 500.4 | 102.47 | 5.73 | 10.66 | 5065 1198 1633 |
| 510.4 | -93.71 | 6.96 | 6.96 | – 1347 1347 |
| 520.4 | -23.43 | 8.28 | 14.17 | – 1497 1959 |
| 530.4 | -7.85 | 9.80 | -36.98 | – 1661 – |
| 540.4 | -5.37 | 11.79 | 2.64 | – 1855 878 |
| 550.4 | -1.77 | 14.76 | 6.11 | – 2115 1361 |
| 560.4 | 0.39 | 20.40 | 8.06 | 350 2531 1591 |
| 570.4 | 1.87 | 37.64 | 9.87 | 781 3500 1792 |
| 580.4 | 2.97 | -315.65 | 12.11 | 1000 – 2020 |
| 590.4 | 3.83 | -21.00 | 15.64 | 1156 – 2335 |
| 600.4 | 4.56 | -7.90 | 23.26 | 1282 – 2895 |
| 610.4 | 5.26 | -3.15 | 58.05 | 1399 – 4651 |
| 620.4 | 6.23 | -0.64 | -57.72 | 1548 – – |
| 630.4 | -21.05 | 0.95 | -14.63 | – 615 – |
| 640.4 | 4.85 | 2.06 | -6.48 | 1411 920 – |
| 650.4 | 5.60 | 2.90 | -2.98 | 1539 1107 – |
| 660.4 | 6.00 | 3.55 | -1.01 | 1617 1244 – |
| 670.4 | 6.28 | 4.08 | 0.27 | 1681 1354 348 |
| 680.4 | 6.52 | 4.53 | 1.17 | 1737 1447 736 |
| 690.4 | 6.71 | 4.90 | 1.84 | 1788 1529 937 |
| 700.4 | 6.88 | 5.23 | 2.37 | 1837 1602 1078 |
| 710.4 | 7.03 | 5.51 | 2.79 | 1883 1668 1187 |
| 720.4 | 7.16 | 5.77 | 3.14 | 1928 1730 1277 |
| 730.4 | 7.28 | 6.00 | 3.44 | 1971 1788 1354 |
| 740.4 | 7.39 | 6.20 | 3.69 | 2013 1844 1422 |
| 750.4 | 7.49 | 6.39 | 3.91 | 2053 1896 1484 |
| 760.4 | 7.58 | 6.56 | 4.10 | 2093 1947 1540 |
| 770.4 | 7.66 | 6.71 | 4.27 | 2133 1996 1592 |
| 780.4 | 7.74 | 6.85 | 4.42 | 2171 2043 1641 |
| 790.4 | 7.81 | 6.99 | 4.56 | 2209 2089 1688 |
| 800.4 | 7.88 | 7.11 | 4.68 | 2246 2134 1732 |
| 810.4 | 7.94 | 7.23 | 4.80 | 2283 2178 1775 |
| 820.4 | 8.00 | 7.33 | 4.90 | 2320 2222 1816 |
| 830.4 | 8.05 | 7.43 | 4.99 | 2356 2264 1856 |

Where some of the whole tensor's principal values are negative and others positive the crystal is hyperbolic, and guides light on cones. These are the ranges over which the number of negative values stays the same, leaving out those narrower than 3 cm⁻¹:

| From (cm⁻¹) | To (cm⁻¹) | Signs |
| --- | --- | --- |
| 71 | 75 | one principal value negative |
| 75 | 80 | two negative |
| 81 | 97 | one principal value negative |
| 97 | 100 | two negative |
| 101 | 118 | one principal value negative |
| 118 | 122 | two negative |
| 122 | 126 | all three negative |
| 156 | 164 | one principal value negative |
| 164 | 169 | two negative |
| 208 | 214 | one principal value negative |
| 237 | 250 | one principal value negative |
| 259 | 265 | one principal value negative |
| 382 | 393 | one principal value negative |
| 393 | 429 | two negative |
| 429 | 460 | one principal value negative |
| 508 | 529 | one principal value negative |
| 533 | 537 | two negative |
| 537 | 558 | one principal value negative |
| 580 | 616 | one principal value negative |
| 616 | 624 | two negative |
| 624 | 630 | one principal value negative |
| 632 | 668 | one principal value negative |

A flat face binds a surface polariton near where ε rises through −1, and a small sphere resonates where it rises through −2. Taking each axis as if it were isotropic, and leaving out crossings that lie within 1 cm⁻¹ of a mode with strength along that axis:

| Axis | ε = −1 (cm⁻¹) | ε = −2 (cm⁻¹) |
| --- | --- | --- |
| x | 80, 129, 186, 214, 265, 553, 632 | 79, 128, 186, 213, 264, 550, 631 |
| y | 100, 131, 168, 456, 619 | 99, 130, 167, 451, 614 |
| z | 125, 168, 184, 249, 426, 508, 536, 660 | 123, 168, 184, 248, 423, 508, 535, 655 |

With a break of under 0.5 cm⁻¹ taken as none, the widest band in which ε is under −1 is 505.7–531.9 cm⁻¹ along x, 382.0–455.6 cm⁻¹ along y and 615.8–660.4 cm⁻¹ along z. Such a band can end within 1 cm⁻¹ of a mode, and so at a crossing that the table leaves out.

Along x the end at 531.9 cm⁻¹ is only a weak mode's break. With breaks of under 2 cm⁻¹ passed over, as a little damping would close them, the band goes on to 553.5 cm⁻¹.

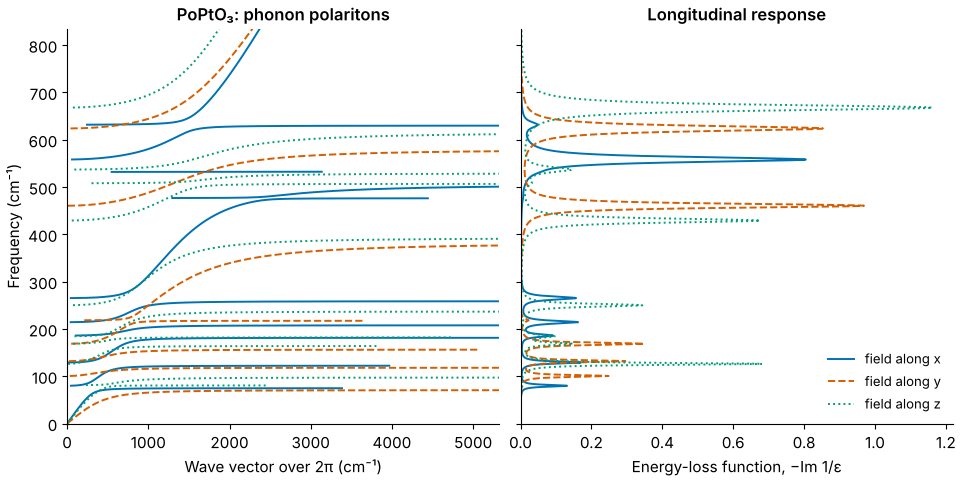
Left: the dispersion of light in polymorph S1 of PoPtO3, without damping, for a field along each Cartesian axis. No wave travels where a curve is missing. Right: the energy-loss function with the assumed widths, which peaks at the longitudinal frequencies.

The widest ranges over which it is hyperbolic without a break, on a grid with steps of 0.14 cm⁻¹, are 580–668, 382–460 and 506–558 cm⁻¹.
